# Inelastic neutron scattering: Mn2Si3S9O, polymorph S473

The nominal charges in Mn2Si3S9O are Mn +4, Si +4, S -2 and O -2.

The phonons here are calculated in the learned interatomic potential that was used for the structure search.

A neutron that creates a phonon loses that phonon's energy, so the scattering at each momentum transfer Q maps the spectrum. For one mode of angular frequency ω and eigenvector e, the strength is |Σ b·exp(−Q·U·Q/2)·(Q·e)/√m|²·(n + 1)·ħ/(2ω). Σ runs over the primitive cell's N atoms, b is the natural element's coherent scattering length in pymatgen's table, U the atom's mean square displacement, m its mass and n the mode's occupation. The dynamical matrix is taken at Q with the atoms' positions in its phases, so e already holds the phase factor through which the atoms interfere. S(Q, E) is the sum of the strengths in an energy bin, averaged over the directions of Q, and divided by N and by the bin's width. Modes under 0.1 THz are left out.

## Polymorph S473

The phonons are the learned potential's, from a supercell of 1590 atoms. In each of 40 shells of Q, 0.25 1/Å thick, 100 vectors were drawn at random. The table gives S(Q, E) in thousandths of fm² per meV and atom, averaged over ranges of Q in 1/Å. Empty rows are skipped. Below the optical modes the scattering comes from few of the vectors, and is the least sure. Warming fills the low modes, but its thermal factor also weakens every one-phonon line, so the warm spectrum can lie under the cold one at high energies.

| Energy (meV) | 20 K, Q 0 to 2 | 20 K, Q 2 to 4 | 20 K, Q 4 to 6 | 20 K, Q 6 to 8 | 20 K, Q 8 to 10 | 300 K, Q 2 to 10 |
| --- | --- | --- | --- | --- | --- | --- |
| 0.0 to 2.6 | 0.4 | 7.6 | 14.0 | 17.7 | 19.8 | 87.2 |
| 2.6 to 5.2 | 1.1 | 9.3 | 22.1 | 44.0 | 57.2 | 112.2 |
| 5.2 to 7.8 | 1.4 | 9.2 | 23.8 | 43.2 | 65.6 | 82.4 |
| 7.8 to 10.4 | 1.6 | 10.3 | 28.0 | 56.3 | 79.9 | 75.3 |
| 10.4 to 13.0 | 2.3 | 13.8 | 38.8 | 67.9 | 99.4 | 79.1 |
| 13.0 to 15.6 | 1.8 | 10.9 | 30.8 | 55.0 | 81.6 | 55.2 |
| 15.6 to 18.2 | 1.7 | 10.7 | 27.8 | 53.6 | 75.2 | 46.9 |
| 18.2 to 20.8 | 1.0 | 6.3 | 15.8 | 30.8 | 44.5 | 25.4 |
| 20.8 to 23.4 | 0.5 | 4.1 | 10.6 | 20.1 | 31.0 | 15.8 |
| 23.4 to 26.0 | 0.7 | 4.6 | 12.9 | 23.4 | 36.5 | 17.5 |
| 26.0 to 28.6 | 0.4 | 3.7 | 9.4 | 17.1 | 24.2 | 11.9 |
| 28.6 to 31.2 | 0.6 | 6.4 | 16.1 | 28.5 | 46.2 | 19.2 |
| 31.2 to 33.8 | 0.5 | 6.2 | 14.0 | 24.7 | 36.4 | 15.3 |
| 33.8 to 36.4 | 0.1 | 2.3 | 6.0 | 10.0 | 14.8 | 6.0 |
| 36.4 to 39.0 | 0.5 | 5.0 | 12.5 | 22.3 | 35.4 | 12.6 |
| 39.0 to 41.6 | 0.2 | 2.4 | 6.0 | 9.2 | 14.4 | 5.4 |
| 41.6 to 44.2 | 0.3 | 2.4 | 5.7 | 10.5 | 15.6 | 5.5 |
| 44.2 to 46.8 | 0.3 | 2.3 | 5.2 | 8.8 | 14.1 | 4.9 |
| 46.8 to 49.4 | 0.2 | 1.0 | 2.6 | 4.8 | 7.7 | 2.4 |
| 49.4 to 52.0 | 0.1 | 1.0 | 2.2 | 4.1 | 5.9 | 2.0 |
| 52.0 to 54.5 | 0.2 | 0.8 | 2.9 | 4.2 | 7.2 | 2.5 |
| 54.5 to 57.1 | 0.1 | 0.5 | 1.5 | 2.1 | 4.0 | 1.5 |
| 57.1 to 59.7 | 0.1 | 0.6 | 1.6 | 2.6 | 3.7 | 1.5 |
| 59.7 to 62.3 | 0.2 | 1.0 | 2.9 | 4.9 | 7.7 | 2.8 |
| 62.3 to 64.9 | 0.4 | 1.3 | 4.4 | 7.4 | 11.9 | 4.1 |
| 64.9 to 67.5 | 0.4 | 1.3 | 4.6 | 7.0 | 12.4 | 4.0 |
| 67.5 to 70.1 | 0.3 | 1.6 | 4.7 | 7.6 | 11.9 | 4.2 |
| 70.1 to 72.7 | 0.2 | 1.2 | 3.7 | 5.5 | 8.1 | 2.9 |
| 72.7 to 75.3 | 0.1 | 0.5 | 1.4 | 2.3 | 3.4 | 1.2 |
| 75.3 to 77.9 | 0.0 | 0.2 | 0.6 | 1.3 | 1.4 | 0.5 |
| 77.9 to 80.5 | 0.0 | 0.2 | 0.4 | 0.8 | 1.0 | 0.4 |
| 80.5 to 83.1 | 0.0 | 0.2 | 0.4 | 0.5 | 1.3 | 0.4 |
| 83.1 to 85.7 | 0.2 | 0.8 | 2.0 | 4.1 | 4.9 | 1.8 |
| 85.7 to 88.3 | 0.1 | 0.5 | 1.1 | 2.1 | 2.7 | 1.0 |
| 129.9 to 132.5 | 0.2 | 1.1 | 2.4 | 4.3 | 6.3 | 2.0 |
| 132.5 to 135.1 | 0.1 | 0.7 | 1.3 | 3.3 | 2.9 | 1.2 |
| 135.1 to 137.7 | 0.1 | 0.6 | 1.1 | 2.4 | 2.5 | 1.0 |
| 137.7 to 140.3 | 0.0 | 0.2 | 0.2 | 0.8 | 0.9 | 0.3 |

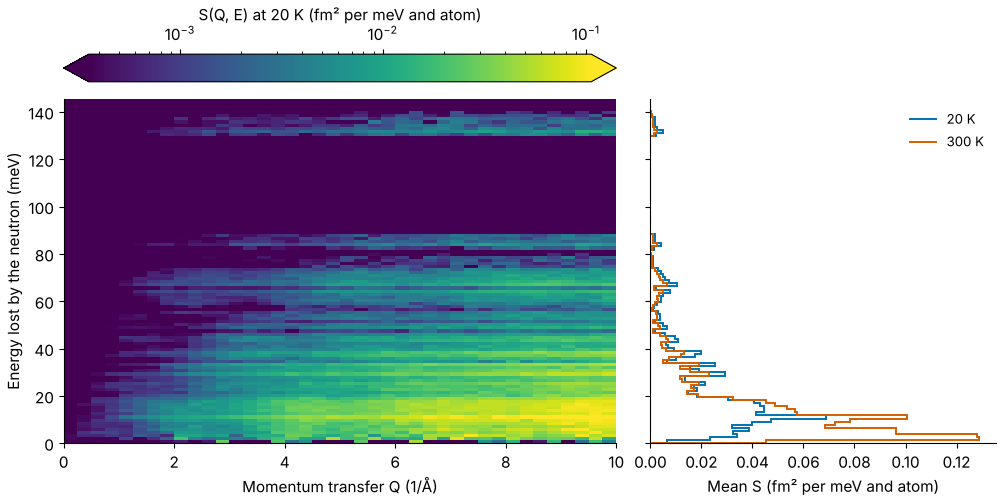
The coherent one-phonon scattering by a powder of S473 at 20 K (left, on a logarithmic scale), and its mean over Q from 2 to 10 1/Å at two temperatures (right). The speckle comes from sampling 100 vectors in each shell of Q.

These are the peaks of the mean spectrum at 20 K. A peak is a bin, 1.30 meV wide, that stands over three combined standard errors above the dip between it and any higher one. The search starts after the first bin that lies wholly above 0.1 THz, and at most the ten highest are listed.

| Energy (meV) | THz | S (fm² per meV and atom) | Standard error of S over ten batches of directions |
| --- | --- | --- | --- |
| 11.0 | 2.67 | 0.0687 | ±0.0015 |
| 25.3 | 6.12 | 0.0214 | ±0.0006 |
| 29.2 | 7.07 | 0.0294 | ±0.0005 |
| 33.1 | 8.01 | 0.0252 | ±0.0006 |
| 38.3 | 9.26 | 0.0200 | ±0.0005 |
| 43.5 | 10.52 | 0.0109 | ±0.0003 |
| 48.7 | 11.78 | 0.0063 | ±0.0003 |
| 64.3 | 15.55 | 0.0078 | ±0.0003 |
| 66.9 | 16.17 | 0.0104 | ±0.0003 |
| 131.8 | 31.88 | 0.0047 | ±0.0002 |

## Limits

The bars cover the sampling alone. Incoherent scattering, absorption, scattering by several phonons and the modes' widths are left out, as is which Q and E an instrument can reach. No separate long-range electric term is added to the phonons, so the splitting of longitudinal from transverse optical modes is missing at Γ and rough near it. The potential has no spins, and magnetic scattering is left out.
